# Growing a film: the amorphous limit and substrates: MgGa2Ge20, polymorph F1

MgGa2Ge20 is treated as an alloy, with no charges.

Five copies of S1, of 115 atoms each, were melted in the learned potential at 1600 K, which is superheated and no melting point, and held there for 8 ps. Each liquid was relaxed as it stood, and also cooled from 1200 to 320 K at 27.5 K/ps and then relaxed.

To melt it, the crystal was expanded and heated in steps. The slowest element's mean square displacement in each step, as the median of the five, and then in each held liquid over its second half:
```
1200 K  0.54 Å²
1600 K  6.45 Å²
in the liquids: 30.4 27.7 25.7 28.6 34.0 Å²
```

Energies in meV/atom at 0 K. Strongest Bragg peak (S1 has 1.00; above 0.5 not counted as a glass).
```
melt  quench   E - E(S1)  V/V(S1)  Bragg peak
   1  at once     +226.0     0.98        0.12
   2  at once     +255.0     1.03        0.14
   3  at once     +253.1     1.01        0.13
   4  at once     +262.4     0.98        0.12
   5  at once     +237.7     0.97        0.12
   1  cooled      +220.7     0.96        0.14
   2  cooled      +197.7     0.97        0.14
   3  cooled      +215.9     0.97        0.17
   4  cooled      +208.2     0.97        0.10
   5  cooled      +228.3     0.95        0.14
at once: 5 glasses, lowest +226.0, mean +246.8, standard deviation 14.7
cooled: 5 glasses, lowest +197.7, mean +214.2, standard deviation 11.7
```

The samples are small and were cooled in picoseconds, so a real amorphous film would lie lower, and the limit is an upper bound. The standard deviation is between melts, and leaves out the error of the potential. Only lattices were compared, with nothing calculated of the interface or of reactions at it. Matches in large cells often arise by chance.

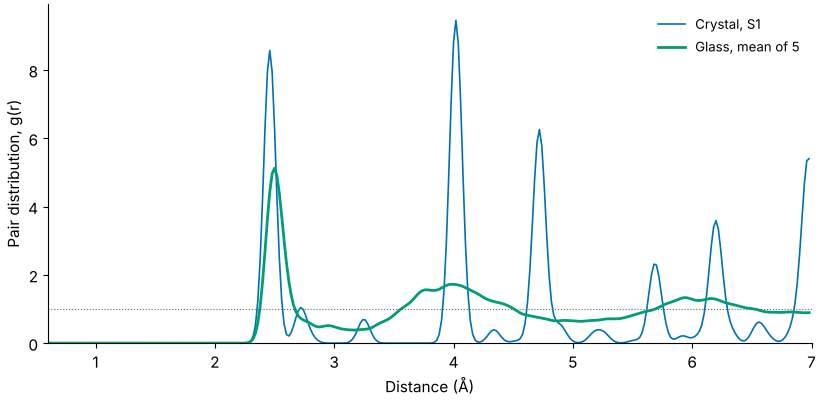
The pair distribution of all atoms in S1 and in the cooled glasses, broadened by 0.05 Å.

Each close polymorph's matches follow. Planes are indexed in the conventional cell on the first line, and a positive strain stretches the film.

```
F2: R3m, a b c 4.033 4.033 218.455, angles 90.0 90.0 120.0, from DFT, at this ordering's positions with shared sites taken as one
substrate  face        film plane  cells, film:substrate  area (Å²)  film's strains (%)
Ge         (1 1 1)     (0 0 1)                       1:1       13.8  -0.87 -0.87
GaAs       (1 1 1)     (0 0 1)                       1:1       13.8  -0.95 -0.95
substrates that match: 2 of 29
```

```
F3: P-6m2, a b c 4.024 4.024 73.091, angles 90.0 90.0 120.0, from DFT, at this ordering's positions with shared sites taken as one
substrate  face        film plane  cells, film:substrate  area (Å²)  film's strains (%)
Ge         (1 1 1)     (0 0 1)                       1:1       13.8  -0.64 -0.64
GaAs       (1 1 1)     (0 0 1)                       1:1       13.8  -0.72 -0.72
substrates that match: 2 of 29
```

Those substrates' conventional cells, in Å, as relaxed in r²SCAN+rVV10:
```
Ge       Fd-3m     5.654 5.654 5.654
GaAs     F-43m     5.649 5.649 5.649
InP      F-43m     5.887 5.887 5.887
```
